# Local structure and the atoms' vibrations: Ba2Ge3Br16, polymorph S1

The nominal charges in Ba2Ge3Br16 are Ba +2, Ge +4 and Br -1.

The phonons here are calculated in the learned interatomic potential that was used for the structure search.

Total scattering and X-ray absorption fine structure see distances between atoms, blurred by vibration. Neighbours tend to move together, so the blur is less than their separate motions would give. For two atoms joined by the unit vector d, the mean square relative displacement is σ² = d·U₁·d + d·U₂·d − 2⟨(d·u₁)(d·u₂)⟩, where U is an atom's own mean square displacement and the last term is summed over all the phonons with their phases.

## Polymorph S1

The phonons are the learned potential's, from a supercell of 1176 atoms and a mesh of 10×10×4 wave vectors. Distances are those of its static structure, with no thermal expansion.

### Near contacts

Each row is a set of contacts that symmetry makes equal, in the first shell of its two elements. Two elements are listed if their shortest distance is within 1.25 times the larger of their nearest-neighbour distances. A shell ends at the widest gap in their distances that begins within 1.35 times the shortest. σ² is in Å². The last column is the share of the two atoms' separate motion at 300 K that their moving together removes.

| Pair | Length (Å) | In the primitive cell | σ² at 20 K | σ² at 100 K | σ² at 200 K | σ² at 300 K | σ² at 450 K | σ² at 600 K | Correlation |
| --- | --- | --- | --- | --- | --- | --- | --- | --- | --- |
| Ge–Br | 2.255 | 1 | 0.0014 | 0.0014 | 0.0017 | 0.0021 | 0.0029 | 0.0037 | 97% |
| Ge–Br | 2.255 | 1 | 0.0014 | 0.0014 | 0.0017 | 0.0021 | 0.0029 | 0.0037 | 97% |
| Ge–Br | 2.255 | 1 | 0.0014 | 0.0014 | 0.0017 | 0.0021 | 0.0029 | 0.0037 | 97% |
| Ge–Br | 2.255 | 1 | 0.0014 | 0.0014 | 0.0017 | 0.0021 | 0.0029 | 0.0037 | 97% |
| Ge–Br | 2.267 | 1 | 0.0014 | 0.0014 | 0.0017 | 0.0022 | 0.0030 | 0.0039 | 97% |
| Ge–Br | 2.267 | 1 | 0.0014 | 0.0014 | 0.0017 | 0.0022 | 0.0030 | 0.0039 | 97% |
| Ge–Br | 2.268 | 1 | 0.0014 | 0.0014 | 0.0017 | 0.0022 | 0.0030 | 0.0039 | 97% |
| Ge–Br | 2.268 | 1 | 0.0014 | 0.0014 | 0.0017 | 0.0022 | 0.0030 | 0.0039 | 97% |
| Ge–Br | 2.268 | 1 | 0.0014 | 0.0014 | 0.0017 | 0.0022 | 0.0030 | 0.0039 | 97% |
| Ge–Br | 2.268 | 1 | 0.0014 | 0.0014 | 0.0017 | 0.0022 | 0.0030 | 0.0039 | 97% |
| Ge–Br | 2.269 | 1 | 0.0014 | 0.0014 | 0.0017 | 0.0022 | 0.0031 | 0.0039 | 97% |
| Ge–Br | 2.269 | 1 | 0.0014 | 0.0014 | 0.0018 | 0.0022 | 0.0031 | 0.0040 | 97% |
| Ge–Br | 2.269 | 1 | 0.0014 | 0.0014 | 0.0017 | 0.0022 | 0.0031 | 0.0039 | 97% |
| Ge–Br | 2.269 | 1 | 0.0014 | 0.0014 | 0.0018 | 0.0022 | 0.0031 | 0.0040 | 97% |
| Ge–Br | 2.270 | 1 | 0.0014 | 0.0014 | 0.0018 | 0.0023 | 0.0031 | 0.0040 | 97% |
| Ge–Br | 2.270 | 1 | 0.0014 | 0.0014 | 0.0018 | 0.0022 | 0.0031 | 0.0040 | 97% |
| Ge–Br | 2.270 | 1 | 0.0014 | 0.0014 | 0.0018 | 0.0023 | 0.0031 | 0.0040 | 98% |
| Ge–Br | 2.270 | 1 | 0.0014 | 0.0014 | 0.0018 | 0.0023 | 0.0031 | 0.0040 | 97% |
| Ge–Br | 2.270 | 1 | 0.0014 | 0.0014 | 0.0018 | 0.0022 | 0.0031 | 0.0040 | 97% |
| Ge–Br | 2.271 | 1 | 0.0014 | 0.0015 | 0.0018 | 0.0023 | 0.0031 | 0.0040 | 98% |
| Ge–Br | 2.287 | 1 | 0.0014 | 0.0015 | 0.0018 | 0.0024 | 0.0033 | 0.0042 | 96% |
| Ge–Br | 2.287 | 1 | 0.0014 | 0.0015 | 0.0018 | 0.0024 | 0.0033 | 0.0042 | 96% |
| Ge–Br | 2.287 | 1 | 0.0014 | 0.0015 | 0.0018 | 0.0024 | 0.0033 | 0.0042 | 96% |
| Ge–Br | 2.287 | 1 | 0.0014 | 0.0015 | 0.0018 | 0.0024 | 0.0033 | 0.0042 | 96% |
| Ba–Br | 3.139 | 1 | 0.0026 | 0.0037 | 0.0063 | 0.0091 | 0.0134 | 0.0178 | 76% |
| Ba–Br | 3.139 | 1 | 0.0026 | 0.0037 | 0.0063 | 0.0091 | 0.0135 | 0.0179 | 76% |
| Ba–Br | 3.140 | 1 | 0.0026 | 0.0037 | 0.0063 | 0.0091 | 0.0135 | 0.0179 | 76% |
| Ba–Br | 3.140 | 1 | 0.0026 | 0.0037 | 0.0063 | 0.0091 | 0.0135 | 0.0179 | 76% |
| Ba–Br | 3.185 | 1 | 0.0028 | 0.0042 | 0.0072 | 0.0105 | 0.0155 | 0.0206 | 70% |
| Ba–Br | 3.186 | 1 | 0.0028 | 0.0042 | 0.0072 | 0.0105 | 0.0155 | 0.0206 | 70% |
| Ba–Br | 3.186 | 1 | 0.0028 | 0.0042 | 0.0072 | 0.0105 | 0.0156 | 0.0207 | 69% |
| Ba–Br | 3.187 | 1 | 0.0028 | 0.0042 | 0.0072 | 0.0105 | 0.0156 | 0.0207 | 69% |
| Ba–Br | 3.275 | 1 | 0.0032 | 0.0055 | 0.0098 | 0.0143 | 0.0213 | 0.0282 | 63% |
| Ba–Br | 3.276 | 1 | 0.0032 | 0.0055 | 0.0098 | 0.0143 | 0.0213 | 0.0282 | 63% |
| Ba–Br | 3.277 | 1 | 0.0032 | 0.0055 | 0.0098 | 0.0143 | 0.0213 | 0.0283 | 63% |
| Ba–Br | 3.277 | 1 | 0.0032 | 0.0055 | 0.0098 | 0.0144 | 0.0214 | 0.0284 | 63% |
| Ba–Br | 3.304 | 1 | 0.0035 | 0.0061 | 0.0111 | 0.0163 | 0.0242 | 0.0321 | 63% |
| Ba–Br | 3.304 | 1 | 0.0035 | 0.0061 | 0.0111 | 0.0163 | 0.0242 | 0.0322 | 63% |
| Ba–Br | 3.305 | 1 | 0.0035 | 0.0062 | 0.0112 | 0.0164 | 0.0244 | 0.0324 | 63% |
| Ba–Br | 3.305 | 1 | 0.0035 | 0.0062 | 0.0112 | 0.0164 | 0.0244 | 0.0325 | 63% |
| Ba–Br | 3.309 | 1 | 0.0036 | 0.0067 | 0.0122 | 0.0180 | 0.0268 | 0.0356 | 70% |
| Ba–Br | 3.311 | 1 | 0.0037 | 0.0067 | 0.0123 | 0.0181 | 0.0270 | 0.0358 | 69% |
| Ba–Br | 3.312 | 1 | 0.0037 | 0.0067 | 0.0123 | 0.0182 | 0.0270 | 0.0359 | 69% |
| Ba–Br | 3.313 | 1 | 0.0037 | 0.0068 | 0.0124 | 0.0182 | 0.0271 | 0.0361 | 70% |
| Ba–Br | 3.353 | 1 | 0.0038 | 0.0073 | 0.0135 | 0.0199 | 0.0296 | 0.0394 | 58% |
| Ba–Br | 3.356 | 1 | 0.0038 | 0.0074 | 0.0137 | 0.0202 | 0.0301 | 0.0400 | 57% |
| Ba–Br | 3.357 | 1 | 0.0038 | 0.0074 | 0.0137 | 0.0203 | 0.0302 | 0.0401 | 58% |
| Ba–Br | 3.359 | 1 | 0.0039 | 0.0075 | 0.0139 | 0.0205 | 0.0306 | 0.0407 | 57% |
| Ba–Br | 3.361 | 1 | 0.0034 | 0.0063 | 0.0115 | 0.0169 | 0.0252 | 0.0335 | 49% |
| Ba–Br | 3.361 | 1 | 0.0034 | 0.0063 | 0.0115 | 0.0169 | 0.0252 | 0.0334 | 49% |
| Ba–Br | 3.362 | 1 | 0.0034 | 0.0063 | 0.0115 | 0.0170 | 0.0253 | 0.0336 | 48% |
| Ba–Br | 3.362 | 1 | 0.0034 | 0.0063 | 0.0115 | 0.0170 | 0.0253 | 0.0336 | 48% |
| Ba–Br | 3.591 | 1 | 0.0052 | 0.0133 | 0.0255 | 0.0380 | 0.0567 | 0.0756 | 49% |
| Ba–Br | 3.594 | 1 | 0.0052 | 0.0134 | 0.0255 | 0.0380 | 0.0568 | 0.0756 | 48% |
| Ba–Br | 3.594 | 1 | 0.0052 | 0.0133 | 0.0255 | 0.0379 | 0.0566 | 0.0754 | 48% |
| Ba–Br | 3.600 | 1 | 0.0053 | 0.0138 | 0.0264 | 0.0393 | 0.0588 | 0.0783 | 47% |

Where a shell is narrow, a measurement sees its thermal σ² and the static variance of its lengths added together. By kind, and split at any gap of over 0.2 Å, these are:

| Pair | Contacts in the primitive cell | Mean length (Å) | Static variance (Å²) | Thermal σ² at 20 K (Å²) | At 300 K | Range of lengths (Å) | Range of σ² at 300 K |
| --- | --- | --- | --- | --- | --- | --- | --- |
| Ge–Br | 24 | 2.270 | 0.0001 | 0.0014 | 0.0022 | 2.255 to 2.287 | 0.0021 to 0.0024 |
| Ba–Br from 3.14 Å | 28 | 3.276 | 0.0061 | 0.0033 | 0.0151 | 3.139 to 3.362 | 0.0091 to 0.0205 |
| Ba–Br from 3.59 Å | 4 | 3.595 | 0.0000 | 0.0052 | 0.0383 | 3.591 to 3.600 | 0.0379 to 0.0393 |

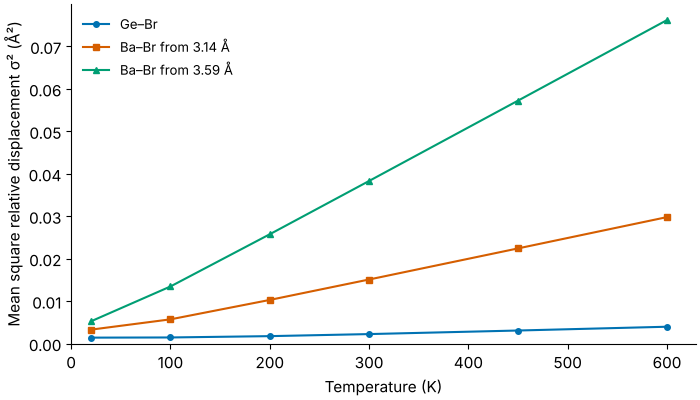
The mean σ² of each kind of near contact in S1. A stiff bond has a small value that rises slowly.

### Pair distribution

Every pair within 13.5 Å adds a Gaussian of variance σ² at its distance. With ρᵢⱼ(r) the pairs of two elements per Å and per atom, each counted from both of its atoms, ρ the atoms per Å³ and w an element's weight, G(r) = Σ wᵢ·wⱼ·ρᵢⱼ(r)/(⟨w⟩²·r) − 4πr·ρ. Here ρ = 1/35.359. For X-rays w is taken as the atomic number, and for neutrons it is the natural element's scattering length in pymatgen's table. At 300 K, in 1/Å²:

| r (Å) | X-rays | neutrons |
| --- | --- | --- |
| 1.20 | −0.43 | −0.43 |
| 1.30 | −0.46 | −0.46 |
| 1.40 | −0.50 | −0.50 |
| 1.50 | −0.53 | −0.53 |
| 1.60 | −0.57 | −0.57 |
| 1.70 | −0.60 | −0.60 |
| 1.80 | −0.64 | −0.64 |
| 1.90 | −0.68 | −0.68 |
| 2.00 | −0.71 | −0.71 |
| 2.10 | −0.74 | −0.74 |
| 2.20 | 0.48 | 1.02 |
| 2.30 | 2.00 | 3.19 |
| 2.40 | −0.76 | −0.73 |
| 2.50 | −0.89 | −0.89 |
| 2.60 | −0.92 | −0.92 |
| 2.70 | −0.96 | −0.96 |
| 2.80 | −0.99 | −0.99 |
| 2.90 | −0.99 | −1.01 |
| 3.00 | −0.77 | −0.91 |
| 3.10 | −0.10 | −0.57 |
| 3.20 | 0.53 | −0.22 |
| 3.30 | 0.67 | −0.08 |
| 3.40 | 0.46 | −0.07 |
| 3.50 | 0.39 | 0.16 |
| 3.60 | 1.00 | 1.01 |
| 3.70 | 1.56 | 1.70 |
| 3.80 | 1.07 | 1.21 |
| 3.90 | 0.39 | 0.49 |
| 4.00 | 0.23 | 0.30 |
| 4.10 | 0.29 | 0.33 |
| 4.20 | 0.28 | 0.31 |
| 4.30 | 0.15 | 0.23 |
| 4.40 | 0.05 | 0.14 |
| 4.50 | 0.04 | 0.08 |
| 4.60 | −0.02 | 0.02 |
| 4.70 | −0.18 | −0.07 |
| 4.80 | −0.32 | −0.15 |
| 4.90 | −0.36 | −0.22 |
| 5.00 | −0.32 | −0.28 |
| 5.10 | −0.28 | −0.37 |
| 5.20 | −0.35 | −0.51 |
| 5.30 | −0.55 | −0.67 |
| 5.40 | −0.72 | −0.76 |
| 5.50 | −0.71 | −0.68 |
| 5.60 | −0.54 | −0.48 |
| 5.70 | −0.36 | −0.27 |
| 5.80 | −0.23 | −0.11 |
| 5.90 | −0.15 | −0.01 |
| 6.00 | −0.08 | 0.06 |
| 6.10 | 0.01 | 0.11 |
| 6.20 | 0.13 | 0.17 |
| 6.30 | 0.33 | 0.25 |
| 6.40 | 0.57 | 0.38 |
| 6.50 | 0.71 | 0.50 |
| 6.60 | 0.67 | 0.54 |
| 6.70 | 0.55 | 0.52 |
| 6.80 | 0.49 | 0.49 |
| 6.90 | 0.48 | 0.48 |
| 7.00 | 0.47 | 0.45 |
| 7.10 | 0.37 | 0.39 |
| 7.20 | 0.21 | 0.27 |
| 7.30 | 0.04 | 0.12 |
| 7.40 | −0.10 | −0.03 |
| 7.50 | −0.19 | −0.15 |
| 7.60 | −0.26 | −0.23 |
| 7.70 | −0.34 | −0.26 |
| 7.80 | −0.38 | −0.25 |
| 7.90 | −0.33 | −0.16 |
| 8.00 | −0.16 | −0.02 |

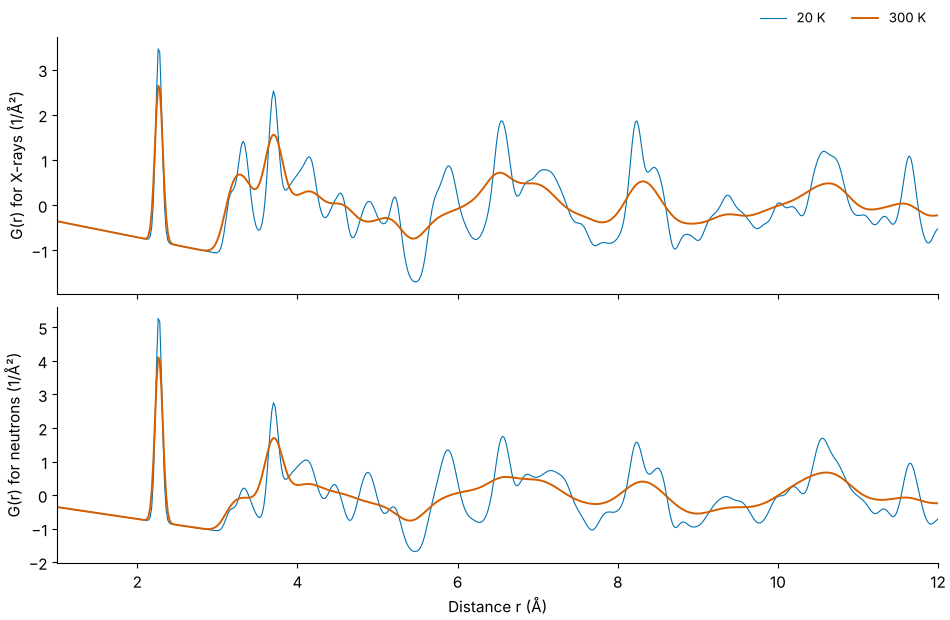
The reduced pair distribution function of S1 at 20 and 300 K, weighted for X-rays and for neutrons. The peaks' widths come from harmonic vibration alone, with no instrument's blur.

### Kinetic energies and isotopes

An atom's kinetic energy K is half of its share of every mode's energy, and its mean force constant is its mass times its mean square angular frequency. K exceeds the classical 3kT/2 by an amount that, when hot, goes as the force constant over the mass, so among one element's sites the stiffest draws the heavy isotopes most. Modes too soft to count elsewhere are given their classical energy here. For a nominal isotope one unit heavier than the element's mean mass m, whether or not it has one, ln β = (K/kT − 3/2)/(m + 1), to first order in the mass. For the first site below at 300 K that is (43.878/25.852 − 1.5)/(72.63 + 1) = 2.68×10⁻³. Between two phases at equilibrium the difference of their 1000 ln β is the vibrational part of the fractionation, per thousand. In the heaviest elements the nucleus's size matters more.

| Element | Atoms | Nearest neighbour (Å) | K at 20 K (meV) | K at 300 K | K at 600 K | Force constant (N/m) | 1000 ln β at 300 K | At 600 K |
| --- | --- | --- | --- | --- | --- | --- | --- | --- |
| Ge | 1 | 2.255 | 21.807 | 43.878 | 80.183 | 306 | 2.68 | 0.69 |
| Ge | 1 | 2.255 | 21.740 | 43.849 | 80.168 | 304 | 2.66 | 0.69 |
| Ge | 1 | 2.267 | 21.707 | 43.845 | 80.165 | 304 | 2.66 | 0.69 |
| Ge | 1 | 2.255 | 21.809 | 43.878 | 80.183 | 306 | 2.68 | 0.69 |
| Ge | 1 | 2.255 | 21.755 | 43.855 | 80.171 | 304 | 2.67 | 0.69 |
| Ge | 1 | 2.267 | 21.713 | 43.847 | 80.166 | 304 | 2.66 | 0.69 |
| Br | 1 | 3.139 | 8.819 | 39.513 | 77.925 | 47 | 0.35 | 0.09 |
| Br | 1 | 3.186 | 8.727 | 39.485 | 77.911 | 45 | 0.34 | 0.08 |
| Br | 1 | 3.186 | 8.762 | 39.490 | 77.913 | 45 | 0.34 | 0.09 |
| Br | 1 | 3.140 | 8.813 | 39.512 | 77.924 | 47 | 0.35 | 0.09 |
| Br | 1 | 2.255 | 10.074 | 40.271 | 78.320 | 98 | 0.71 | 0.18 |
| Br | 1 | 2.287 | 10.021 | 40.171 | 78.266 | 91 | 0.67 | 0.17 |
| Br | 1 | 2.269 | 9.859 | 40.191 | 78.277 | 92 | 0.68 | 0.17 |
| Br | 1 | 2.268 | 9.839 | 40.188 | 78.276 | 92 | 0.67 | 0.17 |
| Br | 1 | 2.255 | 10.094 | 40.276 | 78.322 | 98 | 0.72 | 0.18 |
| Br | 1 | 2.287 | 10.068 | 40.178 | 78.269 | 91 | 0.67 | 0.17 |
| Br | 1 | 2.270 | 9.889 | 40.168 | 78.265 | 90 | 0.66 | 0.17 |
| Br | 1 | 2.271 | 9.902 | 40.171 | 78.267 | 91 | 0.67 | 0.17 |
| Br | 1 | 2.267 | 9.886 | 40.202 | 78.283 | 93 | 0.68 | 0.17 |
| Br | 1 | 2.268 | 9.874 | 40.198 | 78.281 | 93 | 0.68 | 0.17 |
| Br | 1 | 2.269 | 9.924 | 40.179 | 78.271 | 91 | 0.67 | 0.17 |
| Br | 1 | 2.270 | 9.913 | 40.176 | 78.269 | 91 | 0.67 | 0.17 |
| Br | 1 | 3.139 | 8.830 | 39.514 | 77.926 | 47 | 0.35 | 0.09 |
| Br | 1 | 3.140 | 8.803 | 39.511 | 77.924 | 47 | 0.35 | 0.09 |
| Br | 1 | 3.185 | 8.744 | 39.487 | 77.912 | 45 | 0.34 | 0.09 |
| Br | 1 | 3.187 | 8.740 | 39.486 | 77.912 | 45 | 0.34 | 0.08 |
| Br | 1 | 2.255 | 10.073 | 40.271 | 78.320 | 97 | 0.71 | 0.18 |
| Br | 1 | 2.287 | 10.019 | 40.171 | 78.266 | 91 | 0.67 | 0.17 |
| Br | 1 | 2.268 | 9.842 | 40.189 | 78.277 | 92 | 0.67 | 0.17 |
| Br | 1 | 2.269 | 9.862 | 40.191 | 78.278 | 92 | 0.68 | 0.17 |
| Br | 1 | 2.255 | 10.109 | 40.276 | 78.322 | 98 | 0.72 | 0.18 |
| Br | 1 | 2.287 | 10.009 | 40.171 | 78.266 | 91 | 0.67 | 0.17 |
| Br | 1 | 2.270 | 9.926 | 40.178 | 78.270 | 91 | 0.67 | 0.17 |
| Br | 1 | 2.270 | 9.890 | 40.170 | 78.266 | 91 | 0.67 | 0.17 |
| Br | 1 | 2.267 | 9.888 | 40.203 | 78.284 | 93 | 0.68 | 0.17 |
| Br | 1 | 2.268 | 9.869 | 40.197 | 78.281 | 92 | 0.68 | 0.17 |
| Br | 1 | 2.269 | 9.930 | 40.182 | 78.273 | 91 | 0.67 | 0.17 |
| Br | 1 | 2.270 | 9.913 | 40.176 | 78.270 | 91 | 0.67 | 0.17 |
| Ba | 1 | 3.139 | 8.079 | 39.418 | 77.877 | 70 | 0.18 | 0.04 |
| Ba | 1 | 3.139 | 8.079 | 39.418 | 77.877 | 70 | 0.18 | 0.04 |
| Ba | 1 | 3.140 | 8.082 | 39.419 | 77.878 | 70 | 0.18 | 0.04 |
| Ba | 1 | 3.140 | 8.084 | 39.418 | 77.878 | 70 | 0.18 | 0.04 |

## Limits

As a test, six supercells were drawn from the harmonic phonons' own distribution of displacements, with zero-point motion. This is the rms force that the harmonic constants miss in them, as a share of the whole, at the first of 100, 300 and 600 K where it passes 40%. The test's supercell is smaller than the phonons', and has harmonic constants of its own. A large share need not shift an element's mean frequency much.

| T (K) | All atoms of S1 | Ge | Br | Ba |
| --- | --- | --- | --- | --- |
| 300 | 39% | 29% | 44% | 36% |
| 600 | 54% | 39% | 60% | 52% |

The motion is harmonic, so the peaks are symmetric. These values have no error bar of their own. In S1 54% of the rms force at 600 K isn't harmonic, so its values at that temperature and above are rough. For Br in S1 44% of the rms force isn't harmonic at 300 K, so that element's motion is rough from there. No separate long-range electric term is added to the phonons, so the splitting of longitudinal from transverse optical modes is missing at Γ and rough near it.
